# Inelastic neutron scattering: Sr3Y13Al4, polymorph F2

Sr3Y13Al4 is treated as an alloy, with no charges.

The phonons here are calculated in the learned interatomic potential that was used for the structure search.

A neutron that creates a phonon loses that phonon's energy, so the scattering at each momentum transfer Q maps the spectrum. For one mode of angular frequency ω and eigenvector e, the strength is |Σ b·exp(−Q·U·Q/2)·(Q·e)/√m|²·(n + 1)·ħ/(2ω). Σ runs over the primitive cell's N atoms, b is the natural element's coherent scattering length in pymatgen's table, U the atom's mean square displacement, m its mass and n the mode's occupation. The dynamical matrix is taken at Q with the atoms' positions in its phases, so e already holds the phase factor through which the atoms interfere. S(Q, E) is the sum of the strengths in an energy bin, averaged over the directions of Q, and divided by N and by the bin's width. Modes under 0.1 THz are left out.

Polymorph F2 is an ensemble of orderings, and the values are those of ordering F2-1 (Cm, 20 atoms) alone. It stands for 97% of the weight at 300 K, which is its own and that of any other orderings that weren't calculated and are assigned to it. It is periodic, so disorder among the sites isn't included.

## Polymorph F2

The phonons are the learned potential's, from a supercell of 1400 atoms. In each of 40 shells of Q, 0.25 1/Å thick, 100 vectors were drawn at random. The table gives S(Q, E) in thousandths of fm² per meV and atom, averaged over ranges of Q in 1/Å. Empty rows are skipped. Below the optical modes the scattering comes from few of the vectors, and is the least sure. Warming fills the low modes, but its thermal factor also weakens every one-phonon line, so the warm spectrum can lie under the cold one at high energies.

| Energy (meV) | 20 K, Q 0 to 2 | 20 K, Q 2 to 4 | 20 K, Q 4 to 6 | 20 K, Q 6 to 8 | 20 K, Q 8 to 10 | 300 K, Q 2 to 10 |
| --- | --- | --- | --- | --- | --- | --- |
| 0.0 to 0.8 | 0.1 | 0.0 | 3.2 | 0.0 | 56.3 | 109.1 |
| 0.8 to 1.7 | 0.2 | 3.8 | 24.2 | 67.7 | 68.7 | 255.1 |
| 1.7 to 2.5 | 0.6 | 15.4 | 27.5 | 78.4 | 124.1 | 312.4 |
| 2.5 to 3.4 | 1.2 | 21.7 | 60.4 | 116.6 | 147.9 | 366.2 |
| 3.4 to 4.2 | 1.5 | 21.2 | 52.0 | 112.6 | 171.3 | 311.5 |
| 4.2 to 5.1 | 4.1 | 44.3 | 98.5 | 196.9 | 327.9 | 460.0 |
| 5.1 to 5.9 | 3.9 | 37.7 | 89.0 | 186.1 | 286.5 | 382.9 |
| 5.9 to 6.8 | 2.7 | 44.7 | 118.7 | 198.9 | 339.1 | 430.1 |
| 6.8 to 7.6 | 5.6 | 72.1 | 176.1 | 319.6 | 489.9 | 606.2 |
| 7.6 to 8.4 | 6.5 | 68.9 | 170.8 | 320.9 | 490.8 | 553.2 |
| 8.4 to 9.3 | 6.9 | 70.4 | 190.6 | 345.1 | 543.4 | 556.3 |
| 9.3 to 10.1 | 7.0 | 73.1 | 209.2 | 340.2 | 551.5 | 542.8 |
| 10.1 to 11.0 | 8.7 | 75.6 | 196.7 | 363.3 | 573.9 | 524.3 |
| 11.0 to 11.8 | 8.0 | 72.3 | 184.7 | 361.1 | 518.9 | 469.4 |
| 11.8 to 12.7 | 8.3 | 67.3 | 168.0 | 312.9 | 477.9 | 396.1 |
| 12.7 to 13.5 | 8.7 | 65.5 | 163.5 | 316.2 | 473.7 | 376.1 |
| 13.5 to 14.4 | 8.8 | 57.3 | 142.8 | 273.4 | 438.5 | 316.8 |
| 14.4 to 15.2 | 8.3 | 50.9 | 141.7 | 256.4 | 403.6 | 285.1 |
| 15.2 to 16.0 | 8.9 | 52.0 | 134.7 | 249.3 | 388.5 | 269.1 |
| 16.0 to 16.9 | 7.5 | 44.1 | 127.7 | 243.5 | 340.5 | 240.3 |
| 16.9 to 17.7 | 7.3 | 38.7 | 115.1 | 194.5 | 291.0 | 201.1 |
| 17.7 to 18.6 | 5.1 | 27.3 | 73.8 | 137.7 | 209.3 | 136.3 |
| 18.6 to 19.4 | 2.5 | 12.6 | 33.9 | 65.6 | 97.1 | 62.1 |
| 19.4 to 20.3 | 4.5 | 22.3 | 56.2 | 117.2 | 178.0 | 108.3 |
| 20.3 to 21.1 | 1.0 | 6.2 | 15.7 | 28.6 | 43.0 | 26.6 |
| 23.6 to 24.5 | 0.7 | 4.6 | 11.4 | 18.2 | 29.9 | 15.1 |
| 24.5 to 25.3 | 1.0 | 5.7 | 14.0 | 24.0 | 38.7 | 19.3 |
| 25.3 to 26.2 | 0.8 | 4.2 | 11.3 | 21.6 | 32.1 | 16.1 |
| 26.2 to 27.0 | 1.7 | 8.7 | 21.7 | 39.1 | 64.5 | 30.4 |
| 27.0 to 27.9 | 1.1 | 5.1 | 13.2 | 24.0 | 36.7 | 17.7 |
| 27.9 to 28.7 | 1.9 | 10.1 | 24.0 | 44.7 | 63.0 | 31.6 |
| 28.7 to 29.6 | 2.8 | 15.7 | 39.0 | 61.6 | 97.7 | 47.6 |
| 29.6 to 30.4 | 3.4 | 16.2 | 41.7 | 72.9 | 107.1 | 51.9 |
| 30.4 to 31.2 | 1.1 | 4.4 | 13.2 | 21.6 | 28.3 | 14.8 |
| 31.2 to 32.1 | 0.6 | 2.2 | 6.6 | 10.5 | 15.9 | 7.5 |
| 32.1 to 32.9 | 0.4 | 1.7 | 4.7 | 10.4 | 11.6 | 6.1 |

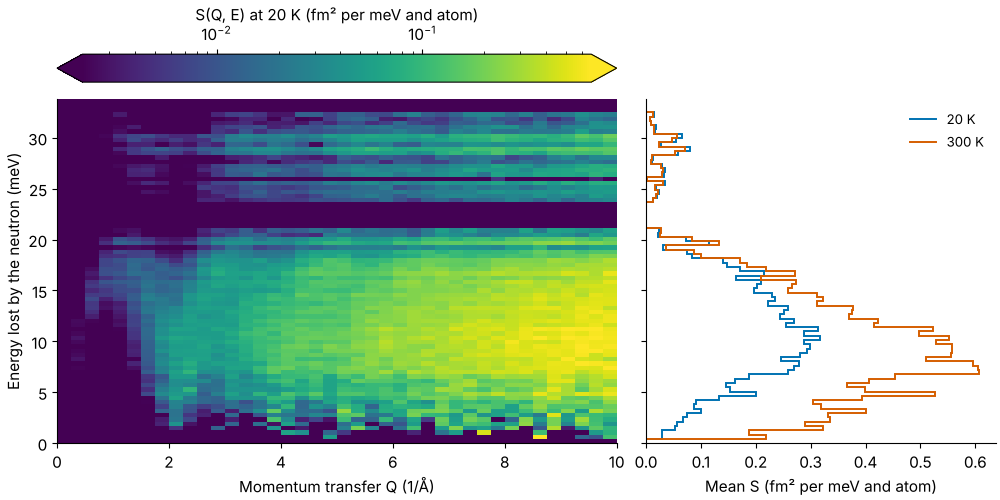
The coherent one-phonon scattering by a powder of F2 at 20 K (left, on a logarithmic scale), and its mean over Q from 2 to 10 1/Å at two temperatures (right). The speckle comes from sampling 100 vectors in each shell of Q.

These are the peaks of the mean spectrum at 20 K. A peak is a bin, 0.42 meV wide, that stands over three combined standard errors above the dip between it and any higher one. The search starts after the first bin that lies wholly above 0.1 THz, and at most the ten highest are listed.

| Energy (meV) | THz | S (fm² per meV and atom) | Standard error of S over ten batches of directions |
| --- | --- | --- | --- |
| 4.9 | 1.17 | 0.2000 | ±0.0102 |
| 7.8 | 1.89 | 0.2790 | ±0.0055 |
| 10.3 | 2.50 | 0.3162 | ±0.0038 |
| 11.2 | 2.71 | 0.3135 | ±0.0059 |
| 16.7 | 4.03 | 0.2145 | ±0.0036 |
| 19.6 | 4.75 | 0.1139 | ±0.0023 |
| 25.5 | 6.18 | 0.0337 | ±0.0014 |
| 26.8 | 6.48 | 0.0348 | ±0.0010 |
| 28.9 | 6.99 | 0.0794 | ±0.0025 |
| 30.2 | 7.30 | 0.0650 | ±0.0017 |

## Limits

The bars cover the sampling alone. Incoherent scattering, absorption, scattering by several phonons and the modes' widths are left out, as is which Q and E an instrument can reach.
